# The melt: density, structure, diffusion, conductivity and viscosity: KY6AgAuBr21, polymorph F2

The nominal charges in KY6AgAuBr21 are K +1, Y +3, Ag +1, Au +1 and Br -1.

Classical molecular dynamics of the melt in a learned interatomic potential, with diffusion from mean squared displacements and viscosity from the Green–Kubo relation. A melt has no memory of a polymorph, so this holds for the composition. The box holds 240 atoms for 82 ps, so the melt cannot part into two liquids or lose a gas as a real one might, and diffusion in so small a box is somewhat too slow. The nuclei are classical, and the potential has no explicit electrons.

A box of 240 atoms was melted at 1632 K and drawn out into a cube. Copies were run at 1.05, 1.2 and 1.35 times 1240 K, from which a slab of polymorph F2 showed signs of melting beside its melt in the runs on the crystal. The melting point may lie well below that. Each settled for 12 ps and was measured for 20 ps at zero pressure, and then ran for 50 ps at its mean volume with a weak thermostat. The time step was 3 fs.

A run is left out if it swelled to over 2.5 times the volume of the crystal at rest, as when something boils off, or if its volume drifted steadily by over 6% from the first three tenths of the measured stretch to the last three. So is any run hotter than one that swelled.

| T (K) | Volume over the crystal's | Drift (%) | Kept |
| --- | --- | --- | --- |
| 1300 | 1.35 ± 0.03 | 3.1 | yes |
| 1490 | 1.35 ± 0.04 | -4.1 | yes |
| 1670 | 1.47 ± 0.01 | 0.5 | yes |

At 1300 and 1490 K the volume still changed by over 3%, so the values there are rough.

## Density and heat capacity

The enthalpy is measured from the crystal at rest, whose volume is 33.38 Å³ per atom. Errors are from five blocks, and are doubled, since a melt's blocks are correlated. The density is 1.66054 × 85.178/V, where 85.178 is the mean atomic mass.

| T set (K) | T found (K) | Enthalpy (meV/atom) | V (Å³/atom) | Density (g/cm³) |
| --- | --- | --- | --- | --- |
| 1300 | 1310 | 476.5 ± 13.0 | 44.91 ± 1.05 | 3.149 ± 0.073 |
| 1490 | 1500 | 537.3 ± 12.2 | 45.05 ± 1.18 | 3.140 ± 0.082 |
| 1670 | 1700 | 608.4 ± 6.2 | 48.97 ± 0.29 | 2.888 ± 0.017 |

A melt that is still settling, or boiling, shows a drift. These are successive tenths of each measured stretch, as the enthalpy and V.

| Tenth | 1300 K | 1490 K | 1670 K |
| --- | --- | --- | --- |
| 1 | 488.8, 43.15 | 523.8, 46.54 | 612.5, 48.86 |
| 2 | 492.4, 43.81 | 537.7, 46.76 | 597.3, 48.76 |
| 3 | 490.0, 43.74 | 565.1, 46.80 | 599.2, 49.59 |
| 4 | 474.0, 45.64 | 557.4, 45.50 | 603.4, 49.07 |
| 5 | 491.9, 46.40 | 532.7, 44.20 | 612.6, 49.10 |
| 6 | 476.8, 46.10 | 536.7, 43.38 | 626.4, 48.00 |
| 7 | 445.1, 45.60 | 528.5, 43.00 | 608.0, 48.46 |
| 8 | 461.5, 46.32 | 526.0, 44.65 | 611.5, 49.35 |
| 9 | 469.6, 45.01 | 532.5, 45.13 | 607.3, 48.86 |
| 10 | 474.9, 43.38 | 532.7, 44.54 | 606.3, 49.68 |

A straight line's slope is Σ (T − T̄) y / Σ (T − T̄)², with the temperatures found, and its error is from the points' errors or their scatter, whichever is larger. With y = ln V the expansion is 17.00/76067 = 224 ± 116 × 10⁻⁶/K, and with y the enthalpy the heat capacity is 25746/76067 = 0.3385 meV/K per atom, or 3.93 ± 0.43 k.

## Structure

g(r) is the density of one element's atoms at a distance r from another's, over their mean density. It was gathered in steps of 0.05 Å, and is printed in steps of 0.1 Å from the first that isn't empty.

At 1300 K:

| r (Å) | K–K | K–Br | K–Y | K–Ag | K–Au | Br–Br | Br–Y | Br–Ag | Br–Au | Y–Y | Y–Ag | Y–Au | Ag–Ag | Ag–Au | Au–Au |
| --- | --- | --- | --- | --- | --- | --- | --- | --- | --- | --- | --- | --- | --- | --- | --- |
| 2.15 | 0 | 0 | 0 | 0 | 0 | 0 | 0 | 0.01 | 0.10 | 0 | 0 | 0 | 0 | 0 | 0 |
| 2.25 | 0 | 0 | 0 | 0 | 0 | 0 | 0 | 0.08 | 1.54 | 0 | 0 | 0 | 0 | 0 | 0 |
| 2.35 | 0 | 0 | 0 | 0 | 0 | 0 | 0.09 | 0.99 | 4.63 | 0 | 0 | 0 | 0 | 0 | 0 |
| 2.45 | 0 | 0 | 0 | 0 | 0 | 0 | 0.94 | 2.58 | 5.29 | 0 | 0 | 0 | 0 | 0.17 | 0 |
| 2.55 | 0 | 0.02 | 0 | 0 | 0 | 0 | 3.44 | 3.97 | 3.29 | 0 | 0 | 0 | 0 | 0.97 | 0.64 |
| 2.65 | 0 | 0.10 | 0 | 0 | 0 | 0 | 6.40 | 3.63 | 1.59 | 0 | 0 | 0.08 | 0 | 1.79 | 1.19 |
| 2.75 | 0 | 0.30 | 0 | 0 | 0 | 0 | 7.27 | 3.21 | 0.77 | 0 | 0 | 0.28 | 0.84 | 2.49 | 1.39 |
| 2.85 | 0 | 0.78 | 0 | 0 | 0 | 0.01 | 6.24 | 2.49 | 0.62 | 0 | 0 | 0.69 | 1.30 | 2.34 | 2.11 |
| 2.95 | 0 | 1.23 | 0 | 0.12 | 0.24 | 0.05 | 4.40 | 2.02 | 0.69 | 0 | 0.16 | 1.11 | 0.72 | 1.94 | 1.46 |
| 3.05 | 0 | 1.75 | 0 | 0 | 0.45 | 0.16 | 2.89 | 1.53 | 0.72 | 0 | 0.13 | 1.06 | 0.45 | 2.51 | 1.83 |
| 3.15 | 0 | 2.10 | 0 | 0.10 | 0.31 | 0.33 | 1.66 | 1.10 | 0.71 | 0 | 0.33 | 1.02 | 0.86 | 2.78 | 1.07 |
| 3.25 | 0 | 2.05 | 0 | 0.20 | 0.59 | 0.69 | 1.06 | 1.08 | 0.85 | 0.01 | 0.41 | 1.30 | 0.98 | 1.50 | 0.60 |
| 3.35 | 0 | 1.94 | 0.02 | 0.28 | 0.84 | 1.07 | 0.66 | 1.05 | 0.76 | 0.01 | 0.59 | 1.21 | 1.33 | 1.50 | 1.70 |
| 3.45 | 0 | 1.72 | 0 | 0.26 | 1.15 | 1.45 | 0.46 | 0.88 | 0.85 | 0.06 | 0.87 | 1.03 | 0.35 | 1.95 | 0.53 |
| 3.55 | 0 | 1.69 | 0.04 | 0.58 | 1.25 | 1.82 | 0.35 | 0.80 | 0.86 | 0.16 | 1.28 | 1.35 | 1.18 | 1.00 | 1.35 |
| 3.65 | 0 | 1.47 | 0.09 | 0.39 | 0.87 | 2.00 | 0.26 | 0.80 | 0.97 | 0.38 | 1.03 | 1.29 | 0.79 | 1.59 | 1.57 |
| 3.75 | 0 | 1.21 | 0.07 | 0.38 | 0.67 | 2.09 | 0.25 | 0.70 | 0.97 | 0.58 | 1.19 | 1.55 | 0.30 | 1.58 | 0.75 |
| 3.85 | 0 | 1.17 | 0.24 | 0.57 | 1.06 | 2.03 | 0.23 | 0.73 | 1.02 | 0.86 | 1.54 | 1.23 | 0.85 | 1.78 | 0.85 |
| 3.95 | 0.40 | 1.03 | 0.44 | 0.34 | 0.54 | 2.02 | 0.22 | 0.76 | 0.90 | 1.05 | 1.61 | 1.21 | 0.80 | 1.22 | 0.95 |
| 4.05 | 0.13 | 0.99 | 0.35 | 0.45 | 1.22 | 1.85 | 0.24 | 0.68 | 0.91 | 1.47 | 1.35 | 1.37 | 0.78 | 1.35 | 1.16 |
| 4.15 | 0.25 | 0.93 | 0.64 | 0.80 | 1.47 | 1.73 | 0.26 | 0.72 | 0.93 | 1.53 | 1.55 | 1.08 | 0.86 | 1.23 | 0.61 |
| 4.25 | 0.23 | 0.81 | 0.81 | 0.82 | 1.23 | 1.54 | 0.28 | 0.78 | 0.81 | 1.78 | 1.71 | 1.28 | 0.82 | 1.17 | 0.35 |
| 4.35 | 0.22 | 0.97 | 0.90 | 0.95 | 1.11 | 1.41 | 0.32 | 0.68 | 0.77 | 1.87 | 1.52 | 0.96 | 1.23 | 0.95 | 0.67 |
| 4.45 | 0.43 | 0.71 | 1.11 | 1.02 | 1.12 | 1.26 | 0.38 | 0.74 | 0.81 | 1.68 | 1.41 | 1.16 | 0.85 | 1.17 | 0.43 |
| 4.55 | 0.60 | 0.72 | 1.22 | 0.97 | 1.22 | 1.14 | 0.40 | 0.80 | 0.85 | 1.48 | 1.72 | 1.04 | 1.01 | 0.76 | 1.02 |
| 4.65 | 0.88 | 0.76 | 1.15 | 1.02 | 1.32 | 1.06 | 0.47 | 0.81 | 0.88 | 1.37 | 1.61 | 1.03 | 1.17 | 0.78 | 0.49 |
| 4.75 | 0.94 | 0.73 | 1.42 | 1.12 | 1.03 | 1.00 | 0.56 | 0.76 | 0.82 | 1.15 | 1.54 | 0.94 | 0.93 | 0.98 | 1.12 |
| 4.85 | 0.54 | 0.76 | 1.55 | 0.81 | 1.39 | 0.92 | 0.63 | 0.81 | 0.86 | 1.15 | 1.53 | 0.87 | 0.99 | 0.72 | 1.08 |
| 4.95 | 0.34 | 0.76 | 1.51 | 0.95 | 1.33 | 0.87 | 0.67 | 0.93 | 0.89 | 1.05 | 1.47 | 0.73 | 1.38 | 0.73 | 0.43 |
| 5.05 | 0.58 | 0.75 | 1.27 | 1.12 | 0.83 | 0.84 | 0.78 | 0.89 | 0.94 | 1.04 | 1.31 | 0.83 | 1.16 | 0.91 | 0.66 |
| 5.15 | 0.96 | 0.78 | 1.52 | 1.07 | 0.88 | 0.82 | 0.82 | 0.87 | 0.93 | 1.12 | 1.20 | 0.63 | 0.87 | 1.03 | 0.64 |
| 5.25 | 0.99 | 0.73 | 1.44 | 0.92 | 0.92 | 0.87 | 0.89 | 0.94 | 1.01 | 1.03 | 1.15 | 0.89 | 1.14 | 0.77 | 0.62 |
| 5.35 | 0.89 | 0.75 | 1.70 | 1.03 | 1.25 | 0.86 | 0.99 | 1.00 | 1.03 | 1.03 | 1.10 | 0.79 | 1.11 | 1.07 | 0.89 |
| 5.45 | 0.85 | 0.86 | 1.83 | 1.14 | 1.10 | 0.90 | 1.02 | 1.07 | 1.04 | 0.85 | 1.07 | 0.79 | 1.00 | 0.64 | 0.57 |
| 5.55 | 0.82 | 0.83 | 1.65 | 0.79 | 1.03 | 0.92 | 1.10 | 1.08 | 1.17 | 0.80 | 0.98 | 0.89 | 0.96 | 0.65 | 0.89 |
| 5.65 | 0.73 | 0.93 | 1.46 | 0.63 | 1.06 | 0.87 | 1.15 | 1.12 | 1.19 | 0.66 | 0.84 | 0.87 | 1.25 | 0.99 | 1.12 |
| 5.75 | 1.34 | 0.90 | 1.40 | 0.86 | 0.90 | 0.83 | 1.18 | 1.16 | 1.09 | 0.62 | 1.03 | 0.77 | 0.70 | 1.09 | 1.02 |
| 5.85 | 0.86 | 0.95 | 1.38 | 0.86 | 0.83 | 0.76 | 1.26 | 1.33 | 1.17 | 0.59 | 0.95 | 0.97 | 0.74 | 1.08 | 0.62 |
| 5.95 | 1.20 | 0.93 | 1.42 | 0.98 | 0.95 | 0.76 | 1.28 | 1.27 | 1.11 | 0.53 | 0.99 | 1.08 | 0.77 | 0.62 | 0.72 |

At 1490 K:

| r (Å) | K–K | K–Br | K–Y | K–Ag | K–Au | Br–Br | Br–Y | Br–Ag | Br–Au | Y–Y | Y–Ag | Y–Au | Ag–Ag | Ag–Au | Au–Au |
| --- | --- | --- | --- | --- | --- | --- | --- | --- | --- | --- | --- | --- | --- | --- | --- |
| 2.15 | 0 | 0 | 0 | 0 | 0 | 0 | 0 | 0 | 0.25 | 0 | 0 | 0 | 0 | 0 | 0 |
| 2.25 | 0 | 0 | 0 | 0 | 0 | 0 | 0 | 0.21 | 1.65 | 0 | 0 | 0 | 0 | 0 | 0 |
| 2.35 | 0 | 0 | 0 | 0 | 0 | 0 | 0.16 | 1.16 | 4.25 | 0 | 0 | 0 | 0 | 0 | 0 |
| 2.45 | 0 | 0.01 | 0 | 0 | 0 | 0 | 1.19 | 2.39 | 4.46 | 0 | 0 | 0 | 0 | 0.35 | 0.72 |
| 2.55 | 0 | 0.02 | 0 | 0 | 0 | 0 | 3.72 | 3.77 | 3.48 | 0 | 0 | 0.06 | 0 | 1.14 | 1.30 |
| 2.65 | 0 | 0.13 | 0 | 0 | 0 | 0 | 6.26 | 3.63 | 1.82 | 0 | 0 | 0.18 | 0 | 1.50 | 3.58 |
| 2.75 | 0 | 0.38 | 0 | 0.29 | 0 | 0 | 6.70 | 2.93 | 1.17 | 0 | 0 | 0.30 | 1.12 | 1.12 | 4.77 |
| 2.85 | 0 | 0.87 | 0 | 0 | 0.13 | 0.02 | 5.73 | 2.29 | 0.76 | 0 | 0.07 | 0.63 | 0 | 1.58 | 3.16 |
| 2.95 | 0 | 1.37 | 0 | 0.12 | 0.12 | 0.07 | 3.98 | 1.85 | 0.69 | 0 | 0.10 | 0.73 | 0.98 | 1.58 | 2.70 |
| 3.05 | 0 | 1.75 | 0 | 0.11 | 0.34 | 0.19 | 2.73 | 1.60 | 0.66 | 0 | 0.27 | 0.86 | 0.93 | 1.25 | 4.76 |
| 3.15 | 0 | 2.04 | 0 | 0.32 | 0.75 | 0.43 | 1.77 | 1.10 | 0.81 | 0 | 0.23 | 1.51 | 0.64 | 1.81 | 1.92 |
| 3.25 | 0 | 1.90 | 0 | 0.30 | 1.00 | 0.71 | 1.09 | 1.06 | 0.73 | 0.01 | 0.55 | 1.32 | 1.02 | 1.40 | 2.41 |
| 3.35 | 0 | 2.00 | 0 | 0.37 | 0.76 | 1.07 | 0.74 | 1.04 | 0.74 | 0.01 | 0.68 | 1.40 | 1.14 | 1.31 | 1.32 |
| 3.45 | 0 | 1.72 | 0 | 0.27 | 0.79 | 1.42 | 0.52 | 0.81 | 0.92 | 0.08 | 0.74 | 1.08 | 1.07 | 1.33 | 1.96 |
| 3.55 | 0 | 1.60 | 0 | 0.42 | 0.84 | 1.77 | 0.40 | 0.75 | 0.95 | 0.14 | 0.99 | 1.22 | 0 | 0.93 | 1.85 |
| 3.65 | 0 | 1.48 | 0.07 | 0.71 | 0.95 | 1.91 | 0.34 | 0.77 | 0.89 | 0.37 | 1.22 | 1.03 | 0.79 | 0.72 | 2.08 |
| 3.75 | 0 | 1.30 | 0.11 | 0.53 | 1.28 | 1.94 | 0.28 | 0.76 | 0.90 | 0.58 | 1.27 | 1.19 | 0.61 | 0.98 | 1.96 |
| 3.85 | 0 | 1.26 | 0.11 | 0.79 | 0.92 | 1.96 | 0.28 | 0.71 | 0.77 | 0.67 | 1.32 | 1.28 | 0.57 | 1.29 | 1.70 |
| 3.95 | 0 | 0.99 | 0.28 | 0.75 | 1.56 | 1.88 | 0.27 | 0.74 | 0.85 | 1.19 | 1.53 | 1.01 | 0.54 | 1.36 | 2.17 |
| 4.05 | 0.13 | 0.99 | 0.40 | 0.90 | 0.83 | 1.79 | 0.29 | 0.79 | 0.87 | 1.18 | 1.48 | 0.94 | 1.16 | 1.42 | 0.90 |
| 4.15 | 0.25 | 0.98 | 0.59 | 1.17 | 1.47 | 1.68 | 0.31 | 0.65 | 0.79 | 1.53 | 1.64 | 1.04 | 0.98 | 0.80 | 0.85 |
| 4.25 | 0.12 | 0.90 | 0.70 | 1.23 | 1.17 | 1.49 | 0.32 | 0.76 | 0.65 | 1.43 | 1.44 | 0.94 | 0.71 | 1.29 | 1.41 |
| 4.35 | 0.22 | 0.75 | 1.07 | 1.28 | 1.23 | 1.38 | 0.35 | 0.64 | 0.71 | 1.58 | 1.40 | 0.98 | 1.01 | 1.34 | 1.78 |
| 4.45 | 0.32 | 0.72 | 1.08 | 1.07 | 1.22 | 1.25 | 0.39 | 0.76 | 0.86 | 1.55 | 1.39 | 0.85 | 0.75 | 0.80 | 2.03 |
| 4.55 | 0.51 | 0.80 | 1.13 | 1.02 | 1.28 | 1.16 | 0.45 | 0.81 | 0.73 | 1.49 | 1.46 | 0.94 | 1.02 | 0.71 | 1.43 |
| 4.65 | 0.29 | 0.79 | 1.24 | 1.13 | 1.86 | 1.07 | 0.51 | 0.74 | 0.89 | 1.29 | 1.74 | 0.83 | 0.49 | 0.93 | 1.57 |
| 4.75 | 0.47 | 0.76 | 1.34 | 1.88 | 1.27 | 1.05 | 0.55 | 0.91 | 0.82 | 1.17 | 1.27 | 0.87 | 0.84 | 0.70 | 1.79 |
| 4.85 | 0.72 | 0.76 | 1.28 | 1.40 | 1.30 | 0.97 | 0.60 | 0.77 | 0.94 | 1.14 | 1.48 | 0.74 | 0.45 | 1.04 | 1.08 |
| 4.95 | 0.52 | 0.75 | 1.63 | 0.99 | 1.12 | 0.93 | 0.66 | 0.78 | 0.88 | 1.10 | 1.44 | 0.87 | 0.87 | 0.99 | 1.21 |
| 5.05 | 0.25 | 0.78 | 1.78 | 1.29 | 1.12 | 0.88 | 0.74 | 0.90 | 0.91 | 1.11 | 1.31 | 0.75 | 0.75 | 0.62 | 1.49 |
| 5.15 | 0.88 | 0.76 | 1.43 | 1.24 | 1.36 | 0.88 | 0.84 | 0.91 | 0.93 | 1.01 | 1.24 | 0.73 | 0.96 | 1.12 | 0.87 |
| 5.25 | 0.54 | 0.76 | 1.60 | 1.53 | 1.34 | 0.89 | 0.84 | 0.92 | 1.02 | 1.02 | 1.16 | 0.73 | 0.23 | 0.69 | 1.61 |
| 5.35 | 0.52 | 0.85 | 1.57 | 1.48 | 1.30 | 0.90 | 0.94 | 0.98 | 1.03 | 1.07 | 1.07 | 0.72 | 0.59 | 0.96 | 1.70 |
| 5.45 | 0.71 | 0.78 | 1.57 | 1.11 | 1.10 | 0.90 | 1.02 | 1.05 | 1.06 | 0.95 | 1.23 | 0.65 | 0.78 | 1.03 | 1.28 |
| 5.55 | 0.14 | 0.88 | 1.51 | 1.41 | 1.03 | 0.89 | 1.08 | 1.15 | 1.01 | 0.87 | 0.97 | 0.85 | 0.83 | 0.76 | 1.03 |
| 5.65 | 0.99 | 0.90 | 1.51 | 1.23 | 1.26 | 0.88 | 1.13 | 1.10 | 1.13 | 0.75 | 1.07 | 0.78 | 1.00 | 0.86 | 1.13 |
| 5.75 | 1.02 | 0.89 | 1.56 | 1.12 | 1.31 | 0.83 | 1.18 | 1.10 | 1.18 | 0.71 | 1.00 | 0.93 | 1.02 | 0.96 | 1.15 |
| 5.85 | 1.24 | 0.92 | 1.42 | 1.21 | 1.11 | 0.79 | 1.25 | 1.12 | 1.14 | 0.63 | 0.85 | 0.85 | 0.37 | 0.93 | 1.05 |
| 5.95 | 1.20 | 0.97 | 1.51 | 1.07 | 1.08 | 0.77 | 1.28 | 1.17 | 1.11 | 0.61 | 0.90 | 0.87 | 0.54 | 0.84 | 1.25 |

At 1670 K:

| r (Å) | K–K | K–Br | K–Y | K–Ag | K–Au | Br–Br | Br–Y | Br–Ag | Br–Au | Y–Y | Y–Ag | Y–Au | Ag–Ag | Ag–Au | Au–Au |
| --- | --- | --- | --- | --- | --- | --- | --- | --- | --- | --- | --- | --- | --- | --- | --- |
| 2.15 | 0 | 0 | 0 | 0 | 0 | 0 | 0 | 0.01 | 0.19 | 0 | 0 | 0 | 0 | 0 | 0 |
| 2.25 | 0 | 0 | 0 | 0 | 0 | 0 | 0.01 | 0.29 | 1.74 | 0 | 0 | 0 | 0 | 0 | 0 |
| 2.35 | 0 | 0 | 0 | 0 | 0 | 0 | 0.24 | 1.52 | 4.49 | 0 | 0 | 0 | 0 | 0 | 0 |
| 2.45 | 0 | 0 | 0 | 0 | 0 | 0 | 1.57 | 3.07 | 5.16 | 0 | 0 | 0 | 0.39 | 0.19 | 0.38 |
| 2.55 | 0 | 0.03 | 0 | 0 | 0 | 0 | 4.38 | 3.59 | 3.65 | 0 | 0 | 0 | 0 | 1.06 | 0.36 |
| 2.65 | 0 | 0.11 | 0 | 0 | 0 | 0 | 6.68 | 3.81 | 2.15 | 0 | 0 | 0.33 | 0 | 1.14 | 0.33 |
| 2.75 | 0 | 0.46 | 0 | 0 | 0 | 0 | 6.80 | 2.96 | 1.20 | 0 | 0.03 | 0.38 | 0 | 2.26 | 0.62 |
| 2.85 | 0.29 | 0.80 | 0 | 0 | 0.14 | 0.03 | 5.70 | 2.30 | 0.96 | 0 | 0 | 0.99 | 1.41 | 2.26 | 2.55 |
| 2.95 | 0 | 1.21 | 0 | 0 | 0 | 0.09 | 4.20 | 1.91 | 0.70 | 0 | 0.31 | 0.81 | 0.54 | 2.52 | 1.07 |
| 3.05 | 0 | 1.65 | 0 | 0 | 0.24 | 0.22 | 2.74 | 1.55 | 0.71 | 0 | 0.25 | 1.20 | 0.25 | 1.86 | 1.00 |
| 3.15 | 0 | 1.88 | 0 | 0.11 | 0.70 | 0.42 | 1.81 | 1.21 | 0.70 | 0 | 0.58 | 1.40 | 0.69 | 2.66 | 0.23 |
| 3.25 | 0 | 2.00 | 0.02 | 0.11 | 0.44 | 0.74 | 1.09 | 0.96 | 0.83 | 0.02 | 0.76 | 1.38 | 0.66 | 2.73 | 0.21 |
| 3.35 | 0 | 1.92 | 0.02 | 0.21 | 0.82 | 1.04 | 0.80 | 0.98 | 0.71 | 0.03 | 0.76 | 1.28 | 0.83 | 1.94 | 0.21 |
| 3.45 | 0 | 1.80 | 0.06 | 0.39 | 0.87 | 1.39 | 0.57 | 0.84 | 0.82 | 0.06 | 0.77 | 1.10 | 1.16 | 1.84 | 0.97 |
| 3.55 | 0 | 1.68 | 0.02 | 0.74 | 0.90 | 1.63 | 0.46 | 0.85 | 0.84 | 0.23 | 1.23 | 1.14 | 0.90 | 1.65 | 0.36 |
| 3.65 | 0 | 1.45 | 0.09 | 0.26 | 0.60 | 1.85 | 0.33 | 0.83 | 0.81 | 0.34 | 0.99 | 1.43 | 1.02 | 0.95 | 0.35 |
| 3.75 | 0 | 1.29 | 0.14 | 0.41 | 1.14 | 1.93 | 0.30 | 0.69 | 0.92 | 0.57 | 1.56 | 1.57 | 0.49 | 1.72 | 0.33 |
| 3.85 | 0 | 1.24 | 0.19 | 0.85 | 0.94 | 1.91 | 0.31 | 0.69 | 0.87 | 0.83 | 1.62 | 1.44 | 1.09 | 1.86 | 0.62 |
| 3.95 | 0.30 | 1.05 | 0.39 | 0.88 | 0.96 | 1.91 | 0.28 | 0.70 | 0.88 | 1.01 | 1.65 | 1.14 | 1.47 | 1.11 | 0.15 |
| 4.05 | 0.14 | 0.93 | 0.44 | 0.56 | 0.98 | 1.77 | 0.27 | 0.74 | 0.84 | 1.31 | 1.66 | 1.29 | 0.98 | 1.20 | 0.28 |
| 4.15 | 0.40 | 0.87 | 0.51 | 0.67 | 0.73 | 1.66 | 0.33 | 0.68 | 0.85 | 1.39 | 1.60 | 1.13 | 1.07 | 1.33 | 0.54 |
| 4.25 | 0.38 | 0.92 | 0.91 | 0.58 | 0.51 | 1.55 | 0.32 | 0.71 | 0.88 | 1.47 | 1.40 | 1.05 | 1.15 | 1.34 | 0.64 |
| 4.35 | 0.24 | 0.83 | 0.79 | 0.91 | 0.73 | 1.46 | 0.39 | 0.70 | 0.87 | 1.62 | 1.22 | 1.20 | 0.61 | 1.28 | 1.09 |
| 4.45 | 0.34 | 0.87 | 1.06 | 1.04 | 0.58 | 1.30 | 0.39 | 0.76 | 0.80 | 1.52 | 1.38 | 1.00 | 1.29 | 1.56 | 0.23 |
| 4.55 | 0.33 | 0.81 | 1.23 | 1.33 | 0.94 | 1.22 | 0.45 | 0.75 | 0.93 | 1.46 | 1.58 | 1.08 | 0.44 | 1.55 | 0.66 |
| 4.65 | 0.43 | 0.83 | 1.44 | 1.17 | 1.12 | 1.14 | 0.49 | 0.71 | 0.88 | 1.39 | 1.31 | 1.05 | 0.85 | 1.33 | 0.64 |
| 4.75 | 0.41 | 0.79 | 1.21 | 1.12 | 1.18 | 1.05 | 0.56 | 0.82 | 0.90 | 1.19 | 1.31 | 0.97 | 0.61 | 0.87 | 0.71 |
| 4.85 | 0.39 | 0.65 | 1.61 | 1.27 | 0.83 | 1.00 | 0.59 | 0.76 | 0.82 | 1.13 | 1.22 | 1.04 | 0.59 | 1.42 | 0.78 |
| 4.95 | 0.47 | 0.91 | 1.48 | 0.85 | 0.89 | 0.98 | 0.66 | 0.87 | 0.93 | 1.04 | 1.32 | 0.84 | 0.75 | 0.94 | 0.28 |
| 5.05 | 0.54 | 0.78 | 1.65 | 1.40 | 0.68 | 0.91 | 0.74 | 0.86 | 1.00 | 1.10 | 1.24 | 0.75 | 1.00 | 0.99 | 0.54 |
| 5.15 | 0.61 | 0.80 | 1.37 | 1.65 | 1.43 | 0.91 | 0.80 | 0.91 | 0.89 | 1.04 | 1.19 | 0.81 | 0.43 | 0.70 | 1.04 |
| 5.25 | 0.75 | 0.80 | 1.57 | 1.71 | 0.79 | 0.89 | 0.83 | 0.91 | 1.06 | 1.11 | 1.18 | 0.92 | 0.75 | 1.21 | 0.42 |
| 5.35 | 1.12 | 0.79 | 1.47 | 1.29 | 0.89 | 0.89 | 0.92 | 1.06 | 1.12 | 0.94 | 1.09 | 0.93 | 0.65 | 1.13 | 0.56 |
| 5.45 | 1.09 | 0.80 | 1.53 | 1.67 | 0.89 | 0.90 | 0.98 | 1.05 | 1.04 | 0.91 | 1.06 | 0.81 | 0.31 | 1.09 | 0.77 |
| 5.55 | 1.12 | 0.83 | 1.48 | 1.27 | 0.86 | 0.89 | 1.02 | 1.13 | 1.17 | 0.87 | 0.91 | 0.91 | 0.97 | 1.34 | 0.67 |
| 5.65 | 0.58 | 0.81 | 1.43 | 1.01 | 0.79 | 0.84 | 1.10 | 1.12 | 1.00 | 0.72 | 0.76 | 0.91 | 1.01 | 1.05 | 1.01 |
| 5.75 | 0.90 | 0.88 | 1.49 | 1.46 | 0.94 | 0.83 | 1.15 | 1.13 | 1.18 | 0.72 | 0.88 | 0.84 | 0.77 | 1.22 | 0.84 |
| 5.85 | 1.15 | 0.88 | 1.25 | 1.01 | 0.81 | 0.81 | 1.19 | 1.10 | 1.14 | 0.70 | 0.81 | 0.82 | 0.67 | 0.84 | 1.01 |
| 5.95 | 0.65 | 0.98 | 1.34 | 1.27 | 0.49 | 0.79 | 1.24 | 1.17 | 1.14 | 0.63 | 0.81 | 0.90 | 0.59 | 0.91 | 0.72 |

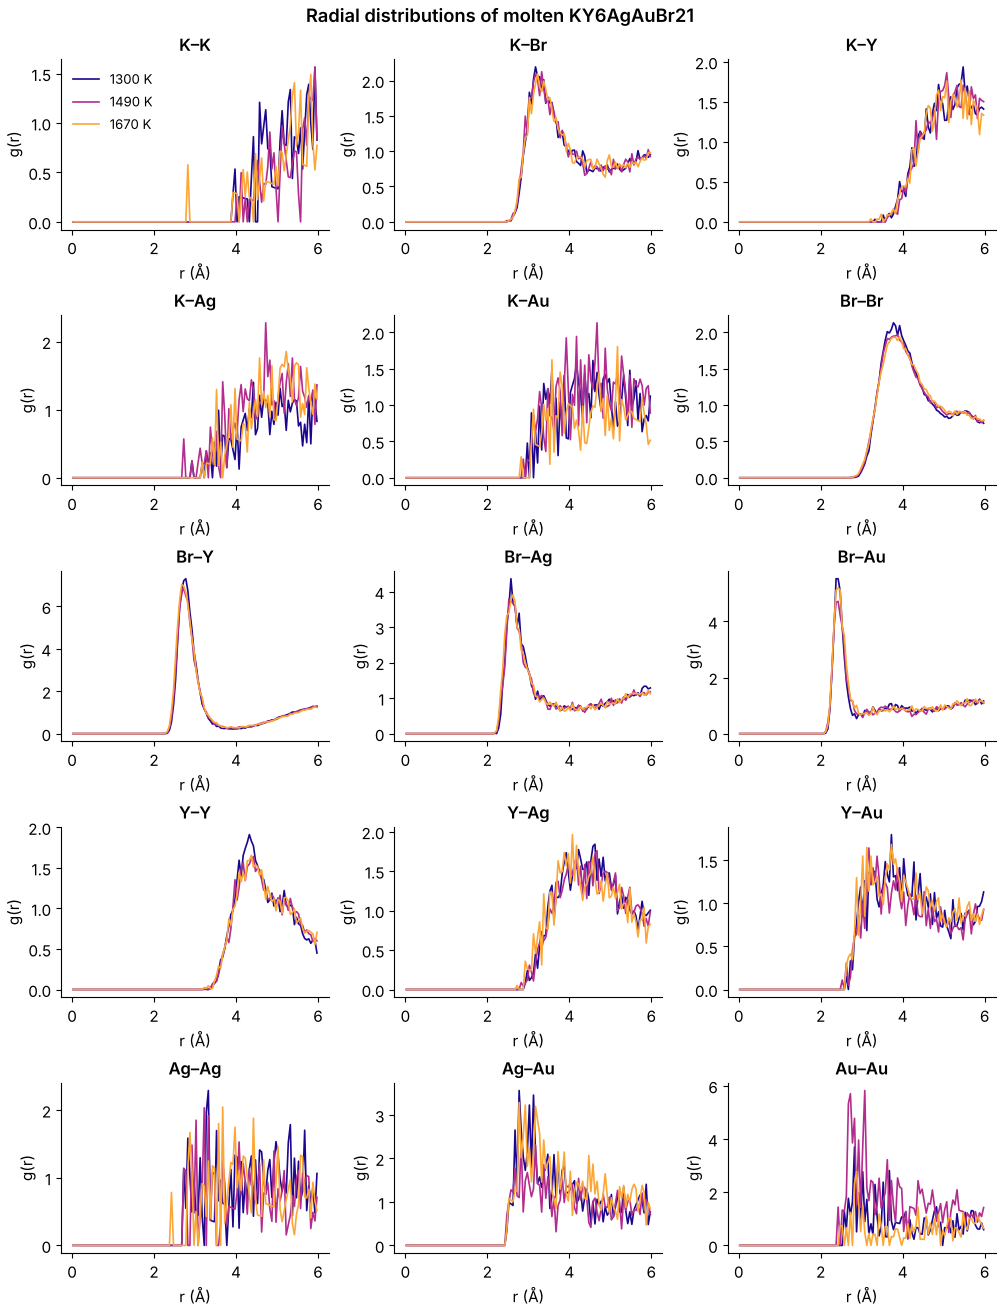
The radial distribution of each pair of elements in molten KY6AgAuBr21, at 1300, 1490 and 1670 K.

The number of neighbours is the integral of 4πr²ρ g(r) out to the minimum after the first peak, on the finer steps. A peak under 0.8 doesn't count, and a pair is left out unless g(r), smoothed, then falls to under 1 and under 0.6 of the peak within the range gathered.

| T (K) | Pair | Peak (Å) | Height | Minimum (Å) | Of the second round the first | Of the first round the second |
| --- | --- | --- | --- | --- | --- | --- |
| 1300 | K–K | 4.58 | 1.2 | 4.95 | 0.09 | 0.09 |
| 1300 | K–Br | 3.18 | 2.2 | 4.55 | 5.87 | 0.28 |
| 1490 | K–Br | 3.33 | 2.1 | 4.45 | 5.57 | 0.27 |
| 1670 | K–Br | 3.23 | 2.1 | 4.85 | 6.34 | 0.30 |
| 1300 | K–Ag | 4.58 | 1.2 | 5.65 | 0.38 | 0.38 |
| 1670 | K–Au | 3.78 | 1.5 | 4.40 | 0.13 | 0.13 |
| 1300 | Br–Y | 2.78 | 7.3 | 3.95 | 1.68 | 5.90 |
| 1490 | Br–Y | 2.73 | 6.9 | 3.95 | 1.65 | 5.79 |
| 1670 | Br–Y | 2.68 | 7.0 | 4.05 | 1.63 | 5.69 |
| 1300 | Br–Ag | 2.58 | 4.4 | 3.80 | 0.21 | 4.39 |
| 1490 | Br–Ag | 2.53 | 3.8 | 4.40 | 0.27 | 5.65 |
| 1670 | Br–Ag | 2.62 | 3.9 | 3.90 | 0.20 | 4.23 |
| 1300 | Br–Au | 2.38 | 5.5 | 2.90 | 0.10 | 2.14 |
| 1490 | Br–Au | 2.43 | 4.7 | 3.00 | 0.11 | 2.27 |
| 1670 | Br–Au | 2.43 | 5.2 | 3.10 | 0.11 | 2.41 |
| 1300 | Y–Ag | 4.23 | 1.8 | 5.70 | 0.61 | 3.66 |
| 1490 | Y–Au | 3.18 | 1.6 | 5.45 | 0.40 | 2.41 |
| 1490 | Ag–Ag | 3.23 | 2.0 | 3.60 | 0.06 | 0.06 |
| 1670 | Ag–Ag | 2.88 | 1.7 | 3.10 | 0.02 | 0.02 |
| 1490 | Ag–Au | 2.83 | 2.4 | 3.70 | 0.14 | 0.14 |
| 1300 | Au–Au | 2.83 | 3.7 | 3.20 | 0.07 | 0.07 |
| 1670 | Au–Au | 2.88 | 2.8 | 3.25 | 0.05 | 0.05 |

## Diffusion

The mean squared displacement of K, in Å²:

| Time (ps) | 1300 K | 1490 K | 1670 K |
| --- | --- | --- | --- |
| 0.1 | 0.70 | 0.79 | 0.86 |
| 0.2 | 1.99 | 2.27 | 2.50 |
| 0.3 | 3.28 | 3.78 | 4.21 |
| 0.4 | 4.50 | 5.25 | 5.89 |
| 0.7 | 7.70 | 9.29 | 10.49 |
| 1.2 | 12.26 | 14.96 | 17.34 |
| 1.9 | 18.19 | 22.33 | 26.88 |
| 3.1 | 27.75 | 33.74 | 42.26 |
| 5.0 | 42.60 | 50.32 | 64.84 |
| 7.5 | 65.90 | 73.20 | 96.01 |
| 10.0 | 88.44 | 95.94 | 126.89 |
| 12.5 | 111.20 | 121.70 | 146.59 |
| 15.0 | 133.35 | 145.97 | 175.61 |
| 17.5 | 156.08 | 169.89 | 192.32 |
| 20.0 | 183.46 | 198.06 | 205.57 |

The mean squared displacement of Br, in Å²:

| Time (ps) | 1300 K | 1490 K | 1670 K |
| --- | --- | --- | --- |
| 0.1 | 0.29 | 0.34 | 0.38 |
| 0.2 | 0.75 | 0.88 | 1.00 |
| 0.3 | 1.18 | 1.41 | 1.62 |
| 0.4 | 1.56 | 1.90 | 2.21 |
| 0.7 | 2.63 | 3.31 | 4.01 |
| 1.2 | 4.21 | 5.51 | 6.90 |
| 1.9 | 6.19 | 8.32 | 10.77 |
| 3.1 | 9.32 | 12.82 | 16.95 |
| 5.0 | 13.81 | 19.63 | 26.45 |
| 7.5 | 19.85 | 28.99 | 39.32 |
| 10.0 | 25.91 | 37.48 | 51.59 |
| 12.5 | 31.34 | 45.92 | 63.42 |
| 15.0 | 37.97 | 54.62 | 75.86 |
| 17.5 | 44.01 | 63.39 | 87.63 |
| 20.0 | 50.40 | 71.73 | 98.96 |

The mean squared displacement of Y, in Å²:

| Time (ps) | 1300 K | 1490 K | 1670 K |
| --- | --- | --- | --- |
| 0.1 | 0.20 | 0.23 | 0.25 |
| 0.2 | 0.43 | 0.52 | 0.57 |
| 0.3 | 0.67 | 0.81 | 0.91 |
| 0.4 | 0.89 | 1.10 | 1.23 |
| 0.7 | 1.55 | 1.98 | 2.29 |
| 1.2 | 2.59 | 3.41 | 4.12 |
| 1.9 | 3.92 | 5.28 | 6.62 |
| 3.1 | 6.03 | 8.41 | 10.74 |
| 5.0 | 9.30 | 13.19 | 17.36 |
| 7.5 | 13.88 | 19.34 | 26.47 |
| 10.0 | 18.31 | 25.11 | 35.29 |
| 12.5 | 22.31 | 30.29 | 44.11 |
| 15.0 | 27.30 | 35.75 | 53.06 |
| 17.5 | 32.34 | 40.94 | 61.25 |
| 20.0 | 36.97 | 45.67 | 69.35 |

The mean squared displacement of Ag, in Å²:

| Time (ps) | 1300 K | 1490 K | 1670 K |
| --- | --- | --- | --- |
| 0.1 | 0.24 | 0.29 | 0.30 |
| 0.2 | 0.79 | 0.95 | 0.99 |
| 0.3 | 1.53 | 1.84 | 1.92 |
| 0.4 | 2.33 | 2.83 | 2.94 |
| 0.7 | 4.67 | 5.89 | 6.09 |
| 1.2 | 8.22 | 10.61 | 10.97 |
| 1.9 | 12.84 | 16.79 | 17.54 |
| 3.1 | 19.87 | 27.33 | 28.08 |
| 5.0 | 29.39 | 44.77 | 47.44 |
| 7.5 | 43.04 | 70.72 | 80.72 |
| 10.0 | 56.88 | 93.47 | 115.30 |
| 12.5 | 65.68 | 114.80 | 152.55 |
| 15.0 | 72.08 | 139.47 | 187.06 |
| 17.5 | 82.19 | 156.51 | 223.98 |
| 20.0 | 87.96 | 176.35 | 247.51 |

The mean squared displacement of Au, in Å²:

| Time (ps) | 1300 K | 1490 K | 1670 K |
| --- | --- | --- | --- |
| 0.1 | 0.13 | 0.16 | 0.18 |
| 0.2 | 0.46 | 0.53 | 0.61 |
| 0.3 | 0.88 | 1.03 | 1.18 |
| 0.4 | 1.32 | 1.58 | 1.80 |
| 0.7 | 2.55 | 3.22 | 3.70 |
| 1.2 | 4.36 | 5.95 | 6.91 |
| 1.9 | 6.69 | 9.54 | 11.45 |
| 3.1 | 10.29 | 15.27 | 19.57 |
| 5.0 | 15.29 | 24.09 | 32.66 |
| 7.5 | 21.73 | 35.14 | 52.79 |
| 10.0 | 27.82 | 46.20 | 73.48 |
| 12.5 | 32.41 | 55.77 | 90.93 |
| 15.0 | 38.72 | 68.73 | 108.42 |
| 17.5 | 44.80 | 79.50 | 128.66 |
| 20.0 | 51.56 | 91.66 | 149.15 |

D is a sixth of the slope between a tenth and four tenths of the run, with an error from resampling the atoms. The table has it in 10⁻⁵ cm²/s, which is a tenth of an Å²/ps.

| Element | 1300 K | 1490 K | 1670 K |
| --- | --- | --- | --- |
| K | 15.38 ± 6.03 | 16.30 ± 4.11 | 15.76 ± 3.26 |
| Br | 4.04 ± 0.21 | 5.75 ± 0.28 | 8.04 ± 0.39 |
| Y | 3.06 ± 0.28 | 3.59 ± 0.33 | 5.78 ± 0.51 |
| Ag | 6.39 ± 1.28 | 14.54 ± 1.72 | 22.76 ± 3.83 |
| Au | 3.94 ± 0.70 | 7.45 ± 1.96 | 12.73 ± 4.39 |

## Ionic conductivity

If the ions moved independently with their nominal charges, σ would be Σ N q² D / (V kT), which is 16.02 S/cm when q is in e, D in Å²/ps, V in Å³ and kT in eV. At 1300 K that is 16.02 × (8 × 1² × 1.5381 + 168 × 1² × 0.4040 + 48 × 3² × 0.3061 + 8 × 1² × 0.6393 + 8 × 1² × 0.3938)/(10776 × 0.1120) = 2.93 S/cm. Ions that are bound in a complex move together and carry less. So the second value uses the growth of the squared total dipole, Σ q r, between 1 and 3 ps, in the place of 6 t Σ N q² D. Its error is from five blocks.

| T (K) | Independent (S/cm) | Dipole's growth over 6 t V (e²/Å ps) | Together (S/cm) |
| --- | --- | --- | --- |
| 1300 | 2.93 ± 0.18 | 5.44e-3 ± 1.16e-3 | 0.78 ± 0.17 |
| 1490 | 3.26 ± 0.18 | 8.99e-3 ± 9.31e-4 | 1.12 ± 0.12 |
| 1670 | 4.03 ± 0.22 | 9.14e-3 ± 2.07e-3 | 1.02 ± 0.23 |

## Viscosity

The viscosity is V/kT times the integral of a shear stress's correlation with itself. Five independent shear stresses were followed, each in two halves of the run, and the error is the standard error of those ten. The table has the integral in mPa s against its upper limit.

| Limit (ps) | 1300 K | 1490 K | 1670 K |
| --- | --- | --- | --- |
| 0.2 | 0.70 ± 0.04 | 0.67 ± 0.04 | 0.52 ± 0.03 |
| 0.4 | 0.83 ± 0.07 | 0.73 ± 0.06 | 0.52 ± 0.02 |
| 0.6 | 1.00 ± 0.09 | 0.73 ± 0.06 | 0.51 ± 0.04 |
| 0.8 | 1.09 ± 0.11 | 0.80 ± 0.07 | 0.52 ± 0.05 |
| 1.0 | 1.16 ± 0.13 | 0.88 ± 0.07 | 0.51 ± 0.04 |
| 1.2 | 1.17 ± 0.16 | 0.90 ± 0.08 | 0.51 ± 0.05 |
| 1.4 | 1.19 ± 0.18 | 0.89 ± 0.09 | 0.51 ± 0.07 |
| 1.6 | 1.20 ± 0.20 | 0.93 ± 0.09 | 0.47 ± 0.07 |
| 1.8 | 1.22 ± 0.22 | 0.97 ± 0.11 | 0.45 ± 0.07 |
| 2.0 | 1.20 ± 0.25 | 0.96 ± 0.11 | 0.50 ± 0.08 |
| 2.2 | 1.20 ± 0.25 | 0.91 ± 0.10 | 0.51 ± 0.10 |
| 2.4 | 1.26 ± 0.28 | 0.91 ± 0.11 | 0.51 ± 0.11 |
| 2.6 | 1.31 ± 0.30 | 0.88 ± 0.13 | 0.50 ± 0.11 |
| 2.8 | 1.29 ± 0.32 | 0.94 ± 0.14 | 0.52 ± 0.12 |
| 3.0 | 1.31 ± 0.32 | 0.92 ± 0.14 | 0.55 ± 0.12 |
| 3.2 | 1.32 ± 0.31 | 0.91 ± 0.15 | 0.62 ± 0.13 |
| 3.4 | 1.28 ± 0.29 | 0.82 ± 0.16 | 0.68 ± 0.14 |
| 3.6 | 1.32 ± 0.30 | 0.83 ± 0.15 | 0.70 ± 0.14 |
| 3.8 | 1.33 ± 0.30 | 0.81 ± 0.16 | 0.70 ± 0.15 |
| 4.0 | 1.35 ± 0.30 | 0.81 ± 0.16 | 0.73 ± 0.15 |

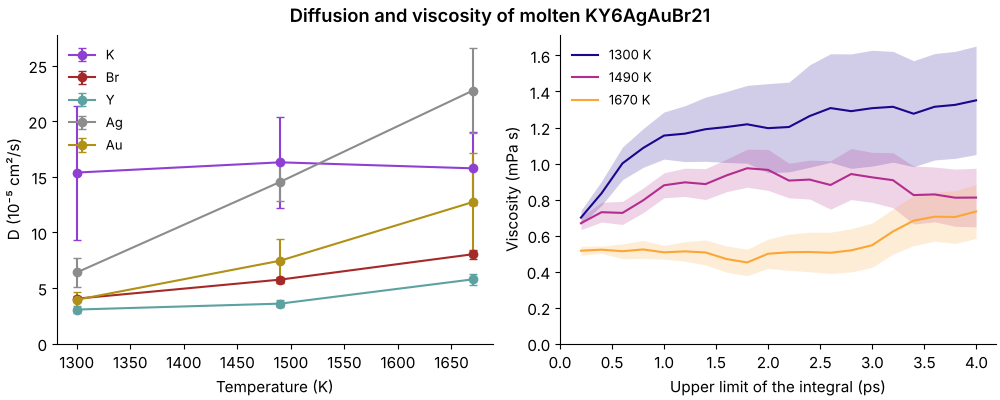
Each element's diffusion coefficient in molten KY6AgAuBr21 against temperature (left), and the Green–Kubo integral of its shear stress with its standard error (right). Its noise grows with the limit, so a viscosity is read from the first stretch that rises by under 15%, if there is one, and leaves out any later drift.

Noise grows with the limit, so the value taken is the mean over the first stretch, from 0.6, 1, 1.4 or 2 ps to twice that, in which the integral rises by under 15%. Half that stretch's change is added to its error in quadrature. Failing such a stretch the last is used, and gives only a lower limit if the rise is larger than the error. At 1300 K it is 1.19 ± 0.19 mPa s, from 1 to 2 ps. At 1490 K it is 0.92 ± 0.10 mPa s, from 1 to 2 ps. At 1670 K it is 0.51 ± 0.05 mPa s, from 0.6 to 1.2 ps.
